# Bound pairs of defects: GdTlSnS4, polymorph S1

The nominal charges in GdTlSnS4 are Gd +3, Tl +1, Sn +4 and S -2.

Defects of opposite charge attract, and two antisites that undo each other can sit side by side. So the cheapest neutral exchanges or pairs of vacancies were put in one cell and relaxed, the first on its chosen site and the second on the nearest site of its kind. A vacancy near its own interstitial wasn't tried. Such a pair may heal, but where it doesn't it can be much cheaper than the two apart. Such a cell is neutral, but its dipole still meets its images. That is taken away as for two point charges, of the size that the two have when apart, in the static permittivity, and half of it joins the error bar, taken at their nominal charges if those are larger.

The supercell of 84 atoms, the settings of VASP's r²SCAN+rVV10+U, the formation energy and the crystal's chemical potentials are those of the native point defects. There the perfect cell's energy was −1886.0658 eV, and the band edges gave E_v = 4.113 eV and a gap of 1.22 eV.

## The Gd-on-Sn antisite with the Sn-on-Gd antisite

The two sites are 4.17 Å apart in the perfect crystal. VASP printed this energy after each step of the relaxation, in eV, and then these last iterations.

```
   1 F= -.18818695E+04 E0= -.18818693E+04  d E =-.522333E-03  mag=    -0.0032
   1 F= -.18829944E+04 E0= -.18829944E+04  d E =-.183918E-11  mag=     0.0000
   1 F= -.18831810E+04 E0= -.18831810E+04  d E =-.466666E-21  mag=     0.0000
   1 F= -.18832561E+04 E0= -.18832561E+04  d E =-.771674E-19  mag=    -0.0000
   1 F= -.18833154E+04 E0= -.18833154E+04  d E =-.203558E-20  mag=     0.0000
   1 F= -.18833311E+04 E0= -.18833311E+04  d E =-.413900E-20  mag=    -0.0000
   1 F= -.18833383E+04 E0= -.18833383E+04  d E =-.192807E-16  mag=    -0.0000
   1 F= -.18833449E+04 E0= -.18833449E+04  d E =-.675783E-14  mag=    -0.0000
   1 F= -.18833297E+04 E0= -.18833297E+04  d E =-.210889E-28  mag=    -0.0000
   1 F= -.18833402E+04 E0= -.18833402E+04  d E =-.513140E-35  mag=    -0.0000
   1 F= -.18833449E+04 E0= -.18833449E+04  d E =-.247467E-25  mag=    -0.0000
   1 F= -.18833317E+04 E0= -.18833317E+04  d E =-.115398E-16  mag=     0.0001
   1 F= -.18833492E+04 E0= -.18833492E+04  d E =-.507577E-19  mag=     0.0001
   1 F= -.18833293E+04 E0= -.18833293E+04  d E =-.337773E-21  mag=    -0.0000
   1 F= -.18833497E+04 E0= -.18833497E+04  d E =-.100999E-15  mag=    -0.0000

       N       E                     dE             d eps       ncg     rms          rms(c)
...
DAV:  23    -0.188335132998E+04   -0.48354E-03   -0.47279E-03  2576   0.246E-01    0.496E+00
DAV:  24    -0.188335105239E+04    0.27759E-03   -0.58564E-04  1184   0.220E-01    0.457E+00
DAV:  25    -0.188335063529E+04    0.41710E-03   -0.20574E-04   976   0.207E-01    0.401E+00
DAV:  26    -0.188334999625E+04    0.63904E-03   -0.92953E-04  1304   0.196E-01    0.316E+00
DAV:  27    -0.188334973322E+04    0.26303E-03   -0.68074E-04  1224   0.213E-01    0.260E+00
DAV:  28    -0.188334967158E+04    0.61637E-04   -0.34876E-04  1024   0.188E-01
   1 F= -.18833497E+04 E0= -.18833497E+04  d E =-.100999E-15  mag=    -0.0000

  free  energy   TOTEN  =     -1883.34967158 eV
  energy  without entropy=    -1883.34967158  energy(sigma->0) =    -1883.34967158
```

Among the native defects, the two relaxed states gave these values.

| State | E_defect − E_perfect (eV) | Far atoms' constant (V) | E_corr (eV) | E_f against the pure elements, at E_F = 0 (eV) |
|---|---|---|---|---|
| Gd-on-Sn antisite at −1 | −14.666 | 0.043 | 0.130 | −2.61 |
| Sn-on-Gd antisite at +1 | 17.281 | −0.038 | 0.125 | 5.48 |

The pair's cell lies −1883.3497 − (−1886.0658) = 2.716 eV from the perfect one, and its largest force ended at 0.107 eV/Å. The relaxation took 450 min of wall time on 16 CPU cores. Far apart the two are cheapest at charges −1 and +1, where they cost (−14.666) + (0.130) + (17.281) + (0.125) = 2.869 eV, counting each one's difference and its correction. Two such point charges attract by 0.200 eV among their images and by 0.183 eV alone, so +0.018 eV is added to the pair's cell. Their binding energy is 2.869 − (2.734) = 0.14 ± 0.06 eV, where a positive value means that they attract. The error bar covers the k-points, the corrections and the three relaxations, and leaves out strain between images and the functional. An exchange adds and removes nothing, so the pair costs 2.73 eV under any conditions.

At the undoped crystal's Fermi level at 600 K a lone defect can take another charge. In their lowest charges there, the two cost 2.61 eV when S-rich and 1.92 eV when S-poor, so against those the neutral pair is bound by −0.12 and −0.81 eV. A charged pair wasn't tried, and could bind more.

## The Gd-on-Tl antisite with the Tl-on-Gd antisite

The two sites are 4.52 Å apart in the perfect crystal. VASP printed this energy after each step of the relaxation, in eV, and then these last iterations.

```
   1 F= -.18812986E+04 E0= -.18812986E+04  d E =-.251926E-21  mag=    -0.0000
   1 F= -.18830772E+04 E0= -.18830772E+04  d E =-.264414E-66  mag=    -0.0000
   1 F= -.18835941E+04 E0= -.18835941E+04  d E =-.194500E-22  mag=    -0.0000
   1 F= -.18837531E+04 E0= -.18837531E+04  d E =-.168650E-47  mag=    -0.0000
   1 F= -.18838283E+04 E0= -.18838283E+04  d E =-.380086E-23  mag=    -0.0000
   1 F= -.18838841E+04 E0= -.18838841E+04  d E =-.113351E-33  mag=    -0.0000
   1 F= -.18839420E+04 E0= -.18839420E+04  d E =-.137384E-11  mag=     0.0000
   1 F= -.18839633E+04 E0= -.18839633E+04  d E =-.235321E-13  mag=    -0.0001
   1 F= -.18840134E+04 E0= -.18840134E+04  d E =-.741802E-16  mag=     0.0000
   1 F= -.18839660E+04 E0= -.18839660E+04  d E =-.373587E-57  mag=    -0.0000
   1 F= -.18840924E+04 E0= -.18840924E+04  d E =-.563849E-11  mag=     0.0000
   1 F= -.18841027E+04 E0= -.18841027E+04  d E =-.356626E-15  mag=     0.0000
   1 F= -.18841175E+04 E0= -.18841175E+04  d E =-.693138E-20  mag=     0.0000
   1 F= -.18836838E+04 E0= -.18836838E+04  d E =-.578612E-48  mag=     0.0000
   1 F= -.18841170E+04 E0= -.18841170E+04  d E =-.799498E-67  mag=     0.0000
   1 F= -.18841281E+04 E0= -.18841281E+04  d E =-.188413E+04  mag=     0.0000
   2 F= -.18832027E+04 E0= -.18832027E+04  d E =-.188320E+04  mag=     0.0000
   3 F= -.18841166E+04 E0= -.18841166E+04  d E =-.188412E+04  mag=     0.0000
   4 F= -.18839062E+04 E0= -.18839062E+04  d E =-.188391E+04  mag=    -0.0000
   5 F= -.18840866E+04 E0= -.18840866E+04  d E =-.188409E+04  mag=     0.0000
   6 F= -.18841140E+04 E0= -.18841140E+04  d E =-.188411E+04  mag=     0.0000
   7 F= -.18841159E+04 E0= -.18841159E+04  d E =-.188412E+04  mag=     0.0000
   8 F= -.18841209E+04 E0= -.18841209E+04  d E =-.188412E+04  mag=     0.0000
   9 F= -.18841230E+04 E0= -.18841230E+04  d E =-.188412E+04  mag=     0.0000
  10 F= -.18841246E+04 E0= -.18841246E+04  d E =-.188412E+04  mag=     0.0000
  11 F= -.18841251E+04 E0= -.18841251E+04  d E =-.188413E+04  mag=     0.0000
  12 F= -.18841262E+04 E0= -.18841262E+04  d E =-.188413E+04  mag=     0.0000
   1 F= -.18841285E+04 E0= -.18841285E+04  d E =-.727805E-18  mag=     0.0000

       N       E                     dE             d eps       ncg     rms          rms(c)
...
DAV:   6    -0.188413636209E+04    0.31665E-01   -0.56466E-02  3056   0.711E-01    0.172E+00
DAV:   7    -0.188412592941E+04    0.10433E-01   -0.77076E-02  3296   0.702E-01    0.101E+00
DAV:   8    -0.188412804259E+04   -0.21132E-02   -0.28909E-02  3064   0.495E-01    0.167E+00
DAV:   9    -0.188412821322E+04   -0.17063E-03   -0.75210E-03  2648   0.290E-01    0.181E+00
DAV:  10    -0.188412864477E+04   -0.43155E-03   -0.26422E-03  2200   0.210E-01    0.204E+00
DAV:  11    -0.188412850200E+04    0.14277E-03   -0.60232E-04  1312   0.155E-01
   1 F= -.18841285E+04 E0= -.18841285E+04  d E =-.727805E-18  mag=     0.0000

  free  energy   TOTEN  =     -1884.12850200 eV
  energy  without entropy=    -1884.12850200  energy(sigma->0) =    -1884.12850200
```

With the other k-point the same atoms gave this.

```
   1 F= -.18841218E+04 E0= -.18841218E+04  d E =-.328249E-12  mag=     0.0000
```

Among the native defects, the two relaxed states gave these values.

| State | E_defect − E_perfect (eV) | Far atoms' constant (V) | E_corr (eV) | E_f against the pure elements, at E_F = 0 (eV) |
|---|---|---|---|---|
| Gd-on-Tl antisite at +2 | −0.884 | 0.077 | 0.196 | −4.90 |
| Tl-on-Gd antisite at −2 | 3.423 | −0.059 | 0.231 | 7.86 |

The pair's cell lies −1884.1285 − (−1886.0658) = 1.937 eV from the perfect one, and its largest force ended at 0.256 eV/Å. The last 14 of those steps, a run of their own, and the second sampling of k took 169 min of wall time on 16 CPU cores. Far apart the two are cheapest at charges +2 and −2, where they cost (−0.884) + (0.196) + (3.423) + (0.231) = 2.965 eV, counting each one's difference and its correction. Two such point charges attract by 0.772 eV among their images and by 0.735 eV alone, so +0.038 eV is added to the pair's cell. Their binding energy is 2.965 − (1.975) = 0.99 ± 0.17 eV, where a positive value means that they attract. The error bar covers the k-points, the corrections and the three relaxations, and leaves out strain between images and the functional. An exchange adds and removes nothing, so the pair costs 1.98 eV under any conditions.

At the undoped crystal's Fermi level at 600 K a lone defect can take another charge. In their lowest charges there, the two cost 2.57 eV when S-rich and 2.97 eV when S-poor, so against those the neutral pair is bound by 0.60 and 0.99 eV. A charged pair wasn't tried, and could bind more.

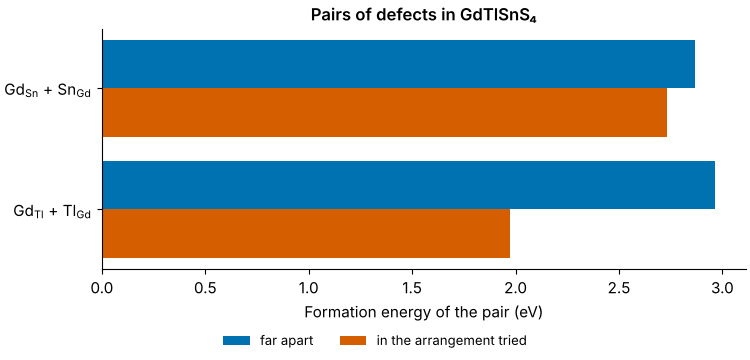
Each neutral pair's formation energy with its two defects far apart, and with the second on the nearest site of its kind to the first one's chosen site, which needn't be the closest pair in the crystal. The difference is their binding energy. A subscript is the site.

One arrangement of each pair was tried: the first defect on its chosen site, and the second on the nearest to that, which needn't be its own best. Another may bind more strongly.
